# The statistical mechanics of Co12PbO19

The nominal charges in Co12PbO19 are Co +3, Pb +2 and O -2. This works out the orderings within each of its polymorphs, which polymorph is lowest at each temperature, and whether it would split into other compounds. These energies come from a learned interatomic potential, not from DFT, and are for static structures at zero pressure. Heights are in meV per atom above the lowest state that the search found. A structure is given by its space group, its conventional cell in Å and degrees, and one atom of each site, with its Wyckoff position and fractional coordinates. Wave vectors and meshes refer to the primitive cell that was calculated, which isn't always the one printed. An atom's neighbours are those within 1.2 times the distance of its nearest, with each distance scaled by the two atoms' covalent radii, and any within the sum of those radii.

## Exchanges

The energy in eV to exchange two atoms and relax, from the cheapest to the dearest exchange tried:
In S1, in a cell of 64 atoms: Co with Pb, 2.01 to 4.35.
In S2, in a cell of 32 atoms: Co with Pb, 2.21 to 3.99.
In S3, in a cell of 64 atoms: Co with Pb, 1.37 to 4.35.
In S4, in a cell of 64 atoms: Co with Pb, 2.78 to 5.45.
In S5, in a cell of 64 atoms: Co with Pb, 2.78 to 4.48.
In S6, in a cell of 64 atoms: Co with Pb, 1.48 to 4.42.
In S7, in a cell of 64 atoms: Co with Pb, 2.24 to 4.24.
In S8, in a cell of 64 atoms: Co with Pb, 1.69 to 4.25.
In S9, in a cell of 64 atoms: Co with Pb, 1.37 to 4.34.
In S10, in a cell of 64 atoms: Co with Pb, 2.34 to 4.08.
In S11, in a cell of 64 atoms: Co with Pb, 0.81 to 4.20.
In S12, in a cell of 64 atoms: Co with Pb, 1.45 to 4.59.

## Competing phases

44 phases of these elements were relaxed in the same potential. They are known or predicted structures, some with an element swapped. The lowest mixture of them with the composition Co12PbO19, by shares of the atoms, with formation energies in eV per atom:
0.4375 of Co3O4 (Fd-3m), -1.3734
0.4687 of Co2O3 (R-3c), -1.2886
0.0938 of PbO2 (Pbcn), -0.8978
The mixture's formation energy is -1.2891 and that of the lowest state of Co12PbO19 is -1.2615 eV per atom, so the crystal lies 27.5 meV/atom above the mixture at 0 K, without zero-point energy. At 0 K in this potential, Co12PbO19 is unstable against decomposition into Co3O4, Co2O3 and PbO2. A competing phase that the list lacks would raise that height.

Other phases, with the space group that each started in, its formation energy in eV per atom and its height in meV per atom above that mixture's plane:
PbO2 (P42/mnm) -0.896, +2
Co2O3 (Pbca) -1.273, +16
Co2O3 (Pbcn) -1.253, +35
Pb2O3 (P21/c) -1.002, +54
Co5O8 (F-43m) -1.173, +70
Pb3O4 (Pbam) -1.050, +75
Pb3O4 (P42/mbc) -1.050, +75
Pb2O3 (P21/m) -0.981, +76
Co5O8 (C2/m) -1.150, +93
Pb3O5 (Cmce) -0.904, +93
O2 (C2/m) 0.000, +102
O2 (C2/m) 0.000, +103
O2 (P41212) 0.001, +103
Pb3O4 (Pbam) -1.021, +104
CoO2 (C2/m) -0.964, +126
Pb5O6 (P21/c) -1.023, +164
PbO (Pbcm) -1.102, +194
PbO (P4/nmm) -1.102, +194
PbO (Pca21) -1.099, +197
PbO (Pbcm) -1.098, +198
CoO2 (R-3m) -0.869, +222
CoO2 (Cmce) -0.836, +254
CoO2 (C2/m) -0.834, +257
CoO (P63mc) -1.212, +374
CoO (Fm-3m) -1.204, +381
CoO (F-43m) -1.201, +384
Pb (Fm-3m) 0.000, +2489
Pb (P63/mmc) 0.005, +2494
Pb (P63/mmc) 0.009, +2498
Co (P-3m1) 0.000, +3068
Co (P63/mmc) 0.000, +3068
Co (P63/mmc) 0.003, +3072
Co (Fm-3m) 0.009, +3078

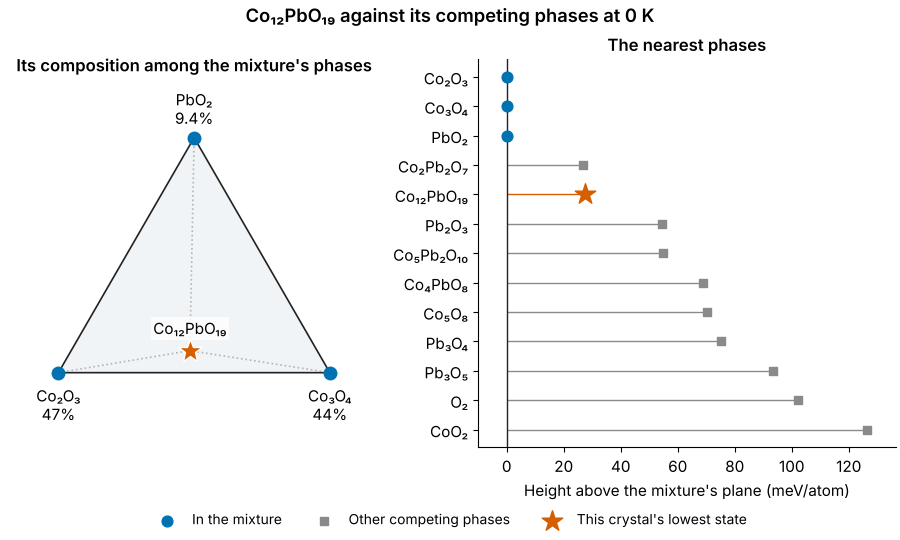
At 0 K the lowest state of Co12PbO19 lies 27.5 meV/atom above the lowest mixture of the competing phases that were tried, which by shares of the atoms is 47% Co2O3, 44% Co3O4 and 9.4% PbO2. On the right, the lowest form of each nearby phase is set against a plane through the mixture's energies.

## The polymorphs against temperature

A polymorph is one ordered structure, or one framework with all its orderings, and states of nearly the same structure count as one. Its free energy is its static energy, with the free energy of its own orderings if it has any, plus harmonic vibrations, which for a framework are interpolated between those of up to three orderings. The symmetry copies of a framework's lowest ordering don't count as entropy in it. Polymorphs don't mix: at each temperature the crystal takes the one of lowest free energy. The harmonic estimate flatters floppy frameworks, above all when hot, and knows nothing of melting. Orderings are worked out for only a few frameworks at most, so any other polymorph has no entropy of mixing, and its free energy is an upper bound.

The polymorphs in order of free energy at 300 K, with the space group (at a tolerance of its own, so it can differ from the other tables') and the volume in Å³/atom of the lowest state, and the energy in meV per atom above the products: static, and then the free energy at 100, 300, 600 and 900 K:
S2, P3m1, 9.58: +27.8; +23.1, +27.4, +37.4, +49.3
S3, Cm, 9.53: +29.6; +26.2, +31.3, +42.9, +56.4
S1, R3m, 9.37: +27.5; +25.7, +31.4, +44.5, +59.7
S6, Cm, 9.53: +33.1; +29.2, +33.6, +43.9, +56.2
S4, Cm, 9.50: +30.1; +28.1, +33.9, +47.0, +62.2
S5, Cm, 9.50: +31.4; +29.6, +35.3, +48.5, +63.7
S8, Cm, 9.52: +34.5; +31.5, +36.8, +48.8, +62.8
S7, Cm, 9.35: +34.0; +31.6, +37.0, +49.5, +64.1
S10, Cm, 9.57: +39.9; +35.2, +39.7, +50.0, +62.2
S11, P1, 9.73: +40.0; +36.5, +41.7, +53.4, +67.1
S9, P1, 9.55: +39.5; +36.9, +42.5, +55.0, +69.5
S12, Cm, 9.51: +43.4; +39.9, +44.7, +56.0, +69.2
S14, Cm, 9.41: +45.0; +40.8, +45.0, +55.1, +67.2
S15, R3m, 9.40: +46.0; +41.7, +45.8, +55.6, +67.4

Would Co12PbO19 split into other compounds? At each temperature in K, its lowest polymorph, that polymorph's free energy in meV per atom above the products', so that it splits where this is positive, and the reaction:
0 (static): S1, +27.5; Co12PbO19 → 2 Co3O4 + 3 Co2O3 + PbO2
100: S2, +23.1; 2 Co12PbO19 → 8 Co3O4 + 2 PbO2 + O2 (gas)
200: S2, +25.3; 2 Co12PbO19 → 8 Co3O4 + 2 PbO2 + O2 (gas)
300: S2, +27.4; 2 Co12PbO19 → 8 Co3O4 + 2 PbO2 + O2 (gas)
450: S2, +31.7; 4 Co12PbO19 → 16 Co3O4 + 2 Pb2O3 + 3 O2 (gas)
600: S2, +37.4; 6 Co12PbO19 → 2 Pb3O4 + 24 Co3O4 + 5 O2 (gas)
750: S2, +43.0; 6 Co12PbO19 → 2 Pb3O4 + 24 Co3O4 + 5 O2 (gas)
900: S2, +49.3; Co12PbO19 → 4 Co3O4 + PbO + O2 (gas)

In this potential, at 100, 200 and 300 K Co12PbO19 is unstable, and would split into Co3O4, PbO2 and O2 gas; at 450 K it is unstable, and would split into Co3O4, Pb2O3 and O2 gas; at 600 and 750 K it is unstable, and would split into Co3O4, Pb3O4 and O2 gas; at 900 K it is unstable, and would split into Co3O4, PbO and O2 gas. The products are the lowest mixture of the competing phases at each temperature, as ordered harmonic solids or ideal gases at 1 bar. There are no liquids, so a temperature at which a gas appears is rough. They form no solid solutions, which flatters a hot crystal. Nothing here says how fast it would split. Among the products at 0 K, Co2O3 came from a known structure with an element swapped.

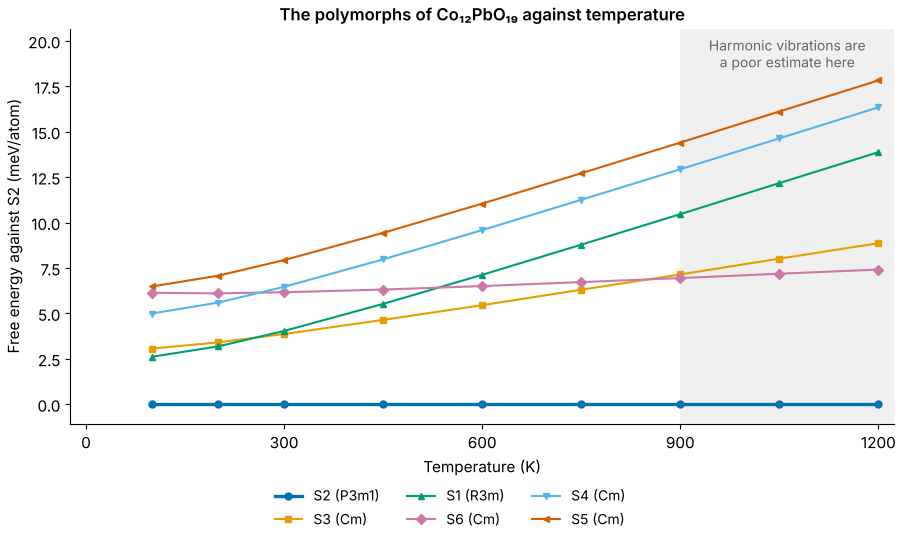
The free energies of the 6 polymorphs that come nearest to the lowest at some temperature up to 900 K, each with harmonic vibrations and any orderings of its own. The lowest is S2 from 100 to 900 K. The next is S3 at 300 K, 3.9 meV/atom higher, and S6 at 900 K, 6.9 meV/atom higher.

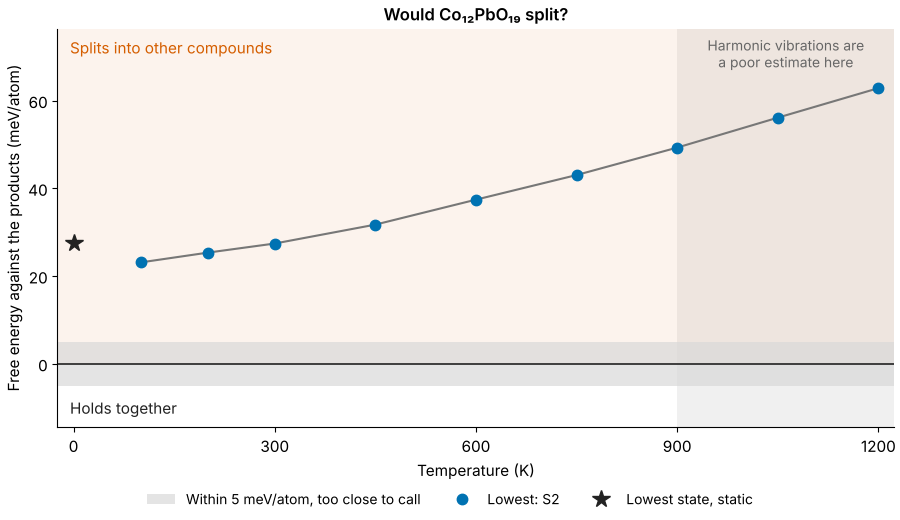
The free energy of the lowest polymorph against the lowest products at each temperature, in the learned potential with harmonic vibrations on both sides. It lies at +27.4 meV/atom at 300 K and +49.3 at 900 K. The products are Co3O4, PbO2 and O2 gas at 300 K, and Co3O4, PbO and O2 gas at 900 K. They form no solid solutions, and nothing is allowed to melt.
